# Thermal conductivity of the lattice: Ca5Mg4H14S2, polymorph F1

The DFT runs are in VASP (r²SCAN+rVV10).

The nominal charges in Ca5Mg4H14S2 are Ca +2, Mg +2, H -1 and S -2.

The phonons here are calculated in the learned interatomic potential that was used for the structure search.

Phonons carry heat in two ways. Each mode travels as a particle until it is scattered, which gives κ = Σ c·v·v·τ/V from its heat capacity c, group velocity v and lifetime τ. Where branches lie closer together than their widths, heat also passes between them like a wave. That second part, the coherence, comes from the terms of the Green–Kubo formula that join two different branches at one wave vector, each weighted by a Lorentzian of their difference in frequency with the sum of their widths. It is negligible in simple crystals, but its share grows with temperature, and it can dominate in large or soft cells. Both need the modes' widths, and so the cubic part of the energy.

Polymorph F1's values are those of ordering F1-1 (P1, 50 atoms) alone. It stands for 100% of the weight at 300 K, which is its own and that of any other orderings that weren't calculated and are assigned to it. It is periodic, so disorder among the sites isn't included.

## Polymorph F1

The structure (50 atoms in the primitive cell) is at rest in the potential, and its harmonic constants come from a supercell of 3350 atoms.

### How anharmonic it is

Six supercells were drawn at each temperature from the harmonic phonons' own distribution of displacements, with zero-point motion and without modes under 0.3 THz. The measure is the rms of the force that the harmonic constants miss, over the rms of the whole force. The test's supercell is smaller than the phonons', and has harmonic constants of its own. Perturbation theory is taken here to be rough where that passes 0.4.

| T (K) | All atoms | H | Mg | S | Ca |
| --- | --- | --- | --- | --- | --- |
| 100 | 0.347 | 0.310 | 0.439 | 0.233 | 0.393 |
| 300 | 0.445 | 0.413 | 0.575 | 0.270 | 0.407 |
| 600 | 0.861 | 0.860 | 0.941 | 0.413 | 0.443 |

### Third-order force constants

Each atom of the primitive cell was moved by ±0.03 Å along each axis, together with each atom within 5.05 Å of it, in a supercell of 200 atoms. That took 78,048 supercells. From the force F on a third atom, Φ = −[F(+,+) − F(+,−) − F(−,+) + F(−,−)]/(4h²), where h is the step. The constants were kept for the 45,500 ordered sets of three atoms, the first in the primitive cell, that all lie within that range of one another. They should not depend on the order of the three, and averaging over the orders changed them by 1.76%. They should also sum to zero over any one atom, since moving the whole crystal costs nothing. The cut-off breaks that rule slightly, and restoring it changed them by 1.78%.

### Widths

A mode decays into two others, or merges with one, at a rate given by the golden rule, and its width is that rate over 2π. The sum runs over a mesh of 80 wave vectors, of which 42 are distinct, with tetrahedra for the conservation of energy. Natural isotopes add a width that doesn't depend on temperature. Widths here are full widths in THz, and a lifetime is τ = 1/(2π × width). These are the optical modes at Γ. The rule fails for a mode that is wider than its frequency, and overstates the isotopes' width in a flat branch. No separate long-range electric term is added to the phonons, so the splitting of longitudinal from transverse optical modes is missing at Γ and rough near it.

| Mode | THz | Width at 100 K | 300 K | 600 K | From isotopes | Lifetime at 300 K (ps) |
| --- | --- | --- | --- | --- | --- | --- |
| 4 | 1.83 | 0.1631 | 0.6118 | 1.2779 | 0.0020 | 0.259 |
| 5 | 2.85 | 0.0767 | 0.3122 | 0.6664 | 0.0015 | 0.507 |
| 6 | 3.05 | 0.0727 | 0.2747 | 0.5809 | 0.0017 | 0.576 |
| 7 | 3.29 | 0.2588 | 0.7948 | 1.6147 | 0.0013 | 0.200 |
| 8 | 3.38 | 0.0481 | 0.1939 | 0.4189 | 0.0012 | 0.816 |
| 9 | 3.61 | 0.0751 | 0.2570 | 0.5391 | 0.0017 | 0.615 |
| 10 | 3.73 | 0.0684 | 0.2651 | 0.5682 | 0.0022 | 0.595 |
| 11 | 3.77 | 0.0298 | 0.1157 | 0.2523 | 0.0022 | 1.35 |
| 12 | 3.98 | 0.0505 | 0.1829 | 0.3989 | 0.0025 | 0.858 |
| 13 | 4.10 | 0.0606 | 0.2130 | 0.4552 | 0.0024 | 0.739 |
| 14 | 4.12 | 0.0311 | 0.1161 | 0.2569 | 0.0021 | 1.35 |
| 15 | 4.20 | 0.0329 | 0.1217 | 0.2693 | 0.0024 | 1.28 |
| 16 | 4.23 | 0.0375 | 0.1445 | 0.3238 | 0.0023 | 1.08 |
| 17 | 4.46 | 0.0231 | 0.0917 | 0.2055 | 0.0025 | 1.69 |
| 18 | 4.49 | 0.0401 | 0.1486 | 0.3247 | 0.0024 | 1.05 |
| 19 | 4.63 | 0.0751 | 0.2432 | 0.5105 | 0.0028 | 0.647 |
| 20 | 4.71 | 0.0450 | 0.1578 | 0.3407 | 0.0030 | 0.990 |
| 21 | 4.80 | 0.0636 | 0.2192 | 0.4661 | 0.0037 | 0.714 |
| 22 | 4.87 | 0.0365 | 0.1360 | 0.3101 | 0.0044 | 1.13 |
| 23 | 4.91 | 0.0623 | 0.2094 | 0.4491 | 0.0028 | 0.750 |
| 24 | 4.97 | 0.0618 | 0.2063 | 0.4381 | 0.0031 | 0.760 |
| 25 | 5.07 | 0.0383 | 0.1441 | 0.3327 | 0.0039 | 1.08 |
| 26 | 5.16 | 0.0961 | 0.3024 | 0.6284 | 0.0042 | 0.519 |
| 27 | 5.21 | 0.0596 | 0.1935 | 0.4143 | 0.0040 | 0.806 |
| 28 | 5.24 | 0.0489 | 0.1641 | 0.3542 | 0.0046 | 0.943 |
| 29 | 5.27 | 0.0267 | 0.1027 | 0.2450 | 0.0047 | 1.48 |
| 30 | 5.41 | 0.0561 | 0.1871 | 0.4043 | 0.0040 | 0.833 |
| 31 | 5.60 | 0.1017 | 0.3197 | 0.6818 | 0.0058 | 0.489 |
| 32 | 5.61 | 0.0551 | 0.1831 | 0.3972 | 0.0039 | 0.851 |
| 33 | 5.68 | 0.0315 | 0.1196 | 0.2828 | 0.0061 | 1.27 |
| 34 | 5.88 | 0.0466 | 0.1527 | 0.3271 | 0.0060 | 1.00 |
| 35 | 5.92 | 0.0683 | 0.2164 | 0.4616 | 0.0023 | 0.728 |
| 36 | 6.11 | 0.0324 | 0.1121 | 0.2480 | 0.0021 | 1.39 |
| 37 | 6.17 | 0.0377 | 0.1275 | 0.2862 | 0.0057 | 1.19 |
| 38 | 6.25 | 0.0704 | 0.2077 | 0.4351 | 0.0037 | 0.753 |
| 39 | 6.31 | 0.1268 | 0.3679 | 0.7617 | 0.0034 | 0.429 |
| 40 | 6.43 | 0.0910 | 0.2675 | 0.5514 | 0.0015 | 0.592 |
| 41 | 6.51 | 0.0755 | 0.2193 | 0.4550 | 0.0028 | 0.716 |
| 42 | 6.58 | 0.0428 | 0.1368 | 0.3009 | 0.0115 | 1.07 |
| 43 | 6.80 | 0.0679 | 0.1996 | 0.4259 | 0.0080 | 0.767 |
| 44 | 6.82 | 0.0497 | 0.1513 | 0.3249 | 0.0044 | 1.02 |
| 45 | 6.91 | 0.0919 | 0.2649 | 0.5598 | 0.0074 | 0.584 |
| 46 | 7.07 | 0.0622 | 0.1948 | 0.4314 | 0.0069 | 0.789 |
| 47 | 7.10 | 0.0863 | 0.2573 | 0.5470 | 0.0063 | 0.604 |
| 48 | 7.27 | 0.0585 | 0.1803 | 0.3982 | 0.0120 | 0.828 |
| 49 | 7.47 | 0.0820 | 0.2580 | 0.5639 | 0.0103 | 0.593 |
| 50 | 7.53 | 0.0553 | 0.1973 | 0.4576 | 0.0251 | 0.716 |
| 51 | 7.82 | 0.1207 | 0.3593 | 0.7658 | 0.0080 | 0.433 |
| 52 | 8.03 | 0.0893 | 0.2547 | 0.5374 | 0.0092 | 0.603 |
| 53 | 8.10 | 0.0714 | 0.2009 | 0.4238 | 0.0060 | 0.769 |
| 54 | 8.20 | 0.0610 | 0.1735 | 0.3734 | 0.0117 | 0.859 |
| 55 | 8.26 | 0.0815 | 0.2219 | 0.4601 | 0.0050 | 0.702 |
| 56 | 8.55 | 0.1143 | 0.3168 | 0.6750 | 0.0257 | 0.465 |
| 57 | 8.57 | 0.1048 | 0.2791 | 0.5872 | 0.0291 | 0.516 |
| 58 | 8.65 | 0.0810 | 0.2267 | 0.4888 | 0.0201 | 0.645 |
| 59 | 8.83 | 0.0771 | 0.2159 | 0.4694 | 0.0114 | 0.700 |
| 60 | 9.10 | 0.0604 | 0.2035 | 0.4750 | 0.0201 | 0.712 |
| 61 | 9.20 | 0.0786 | 0.2036 | 0.4205 | 0.0332 | 0.672 |
| 62 | 9.31 | 0.0978 | 0.2735 | 0.5877 | 0.0162 | 0.549 |
| 63 | 9.37 | 0.0933 | 0.2477 | 0.5195 | 0.0229 | 0.588 |
| 64 | 9.59 | 0.0755 | 0.1973 | 0.4165 | 0.0261 | 0.712 |
| 65 | 9.67 | 0.1123 | 0.2942 | 0.6112 | 0.0373 | 0.480 |
| 66 | 9.92 | 0.0868 | 0.2358 | 0.4981 | 0.0591 | 0.540 |
| 67 | 12.50 | 0.2723 | 0.9602 | 2.2947 | 0.0000 | 0.166 |
| 68 | 13.31 | 0.2810 | 0.9332 | 2.1628 | 0.0093 | 0.169 |
| 69 | 13.88 | 0.2720 | 0.9540 | 2.2474 | 0.0037 | 0.166 |
| 70 | 15.59 | 0.2892 | 1.0629 | 2.4358 | 0.0078 | 0.149 |
| 71 | 15.98 | 0.4079 | 1.5362 | 3.4301 | 0.0063 | 0.103 |
| 72 | 16.99 | 0.4506 | 1.5099 | 3.2895 | 0.0016 | 0.105 |
| 73 | 18.38 | 0.3890 | 1.2274 | 2.7078 | 0.0195 | 0.128 |
| 74 | 19.42 | 0.4432 | 1.6392 | 3.5957 | 0.0132 | 0.0963 |
| 75 | 19.68 | 0.3849 | 1.3154 | 2.8746 | 0.0059 | 0.120 |
| 76 | 20.56 | 0.5124 | 1.5517 | 3.3010 | 0.0203 | 0.101 |
| 77 | 20.90 | 0.4558 | 1.3094 | 2.7777 | 0.0111 | 0.121 |
| 78 | 21.12 | 0.8997 | 2.5556 | 5.3596 | 0.0177 | 0.0618 |
| 79 | 21.64 | 0.4484 | 1.3507 | 2.8909 | 0.0059 | 0.117 |
| 80 | 21.97 | 0.8898 | 3.0919 | 6.8134 | 0.0184 | 0.0512 |
| 81 | 22.11 | 0.4773 | 1.4724 | 3.1707 | 0.0064 | 0.108 |
| 82 | 22.30 | 0.5930 | 1.6968 | 3.5699 | 0.0083 | 0.0933 |
| 83 | 22.47 | 0.4215 | 1.2330 | 2.6043 | 0.0380 | 0.125 |
| 84 | 23.00 | 0.4598 | 1.3934 | 2.9764 | 0.0266 | 0.112 |
| 85 | 23.16 | 0.5905 | 1.8558 | 4.0640 | 0.0066 | 0.0855 |
| 86 | 23.44 | 0.6378 | 2.0507 | 4.4249 | 0.0123 | 0.0771 |
| 87 | 24.33 | 0.5426 | 1.8229 | 3.9340 | 0.0178 | 0.0865 |
| 88 | 24.44 | 0.5737 | 1.4232 | 2.8788 | 0.0209 | 0.110 |
| 89 | 24.60 | 0.7327 | 1.7385 | 3.4724 | 0.0211 | 0.0905 |
| 90 | 24.82 | 0.5393 | 1.4100 | 2.9099 | 0.0387 | 0.110 |
| 91 | 24.99 | 0.5063 | 1.4839 | 3.0995 | 0.0345 | 0.105 |
| 92 | 25.17 | 0.8832 | 1.9637 | 3.8881 | 0.0032 | 0.0809 |
| 93 | 25.48 | 1.1077 | 2.8216 | 5.6842 | 0.0077 | 0.0563 |
| 94 | 25.62 | 1.1153 | 2.8614 | 5.7528 | 0.0121 | 0.0554 |
| 95 | 26.00 | 0.8113 | 1.8718 | 3.6877 | 0.0105 | 0.0846 |
| 96 | 26.44 | 0.7407 | 1.6895 | 3.3373 | 0.0126 | 0.0935 |
| 97 | 26.72 | 0.8467 | 2.1428 | 4.3159 | 0.0120 | 0.0739 |
| 98 | 26.81 | 0.7982 | 1.9394 | 3.9234 | 0.0230 | 0.0811 |
| 99 | 27.15 | 0.8335 | 1.9337 | 3.8330 | 0.0141 | 0.0817 |
| 100 | 27.50 | 1.2914 | 2.5507 | 4.7999 | 0.0273 | 0.0617 |
| 101 | 27.54 | 0.9065 | 1.9669 | 3.8246 | 0.0185 | 0.0802 |
| 102 | 27.91 | 0.9320 | 2.0551 | 3.9934 | 0.0281 | 0.0764 |
| 103 | 28.00 | 0.8767 | 1.9040 | 3.6683 | 0.0057 | 0.0833 |
| 104 | 28.07 | 0.7894 | 1.6737 | 3.2378 | 0.0212 | 0.0939 |
| 105 | 28.49 | 0.8784 | 1.6926 | 3.1570 | 0.0638 | 0.0906 |
| 106 | 28.66 | 0.7667 | 1.6961 | 3.3103 | 0.0236 | 0.0925 |
| 107 | 28.75 | 0.5997 | 1.3919 | 2.7436 | 0.0060 | 0.114 |
| 108 | 28.88 | 1.1946 | 2.4267 | 4.5796 | 0.0195 | 0.0651 |
| 109 | 29.08 | 0.9108 | 1.8432 | 3.4940 | 0.0237 | 0.0852 |
| 110 | 29.44 | 0.9464 | 1.8886 | 3.5682 | 0.0217 | 0.0833 |
| 111 | 29.59 | 0.8526 | 1.7232 | 3.2695 | 0.0268 | 0.0909 |
| 112 | 30.19 | 0.7113 | 1.4832 | 2.8289 | 0.0695 | 0.103 |
| 113 | 30.47 | 0.9368 | 1.9006 | 3.5879 | 0.0289 | 0.0825 |
| 114 | 30.74 | 0.9636 | 1.9542 | 3.6900 | 0.0433 | 0.0797 |
| 115 | 30.82 | 0.6269 | 1.1953 | 2.2106 | 0.0514 | 0.128 |
| 116 | 31.03 | 0.8315 | 1.6627 | 3.1328 | 0.0339 | 0.0938 |
| 117 | 31.11 | 0.9853 | 1.8379 | 3.3813 | 0.0497 | 0.0843 |
| 118 | 31.34 | 1.0315 | 1.7926 | 3.2316 | 0.0458 | 0.0866 |
| 119 | 31.42 | 0.8224 | 1.5483 | 2.8493 | 0.0038 | 0.103 |
| 120 | 31.79 | 1.4765 | 2.4824 | 4.4135 | 0.0338 | 0.0633 |
| 121 | 31.99 | 0.5325 | 1.1153 | 2.1405 | 0.0907 | 0.132 |
| 122 | 32.24 | 0.6016 | 1.1229 | 2.0747 | 0.0429 | 0.137 |
| 123 | 32.34 | 1.4299 | 2.8830 | 5.4026 | 0.0776 | 0.0538 |
| 124 | 32.63 | 1.1034 | 2.1382 | 3.9674 | 0.0017 | 0.0744 |
| 125 | 32.86 | 0.8602 | 1.6960 | 3.1593 | 0.0332 | 0.0920 |
| 126 | 33.08 | 1.0450 | 2.0042 | 3.7015 | 0.0315 | 0.0782 |
| 127 | 33.20 | 0.8673 | 1.6358 | 3.0084 | 0.0328 | 0.0954 |
| 128 | 33.46 | 0.7439 | 1.4983 | 2.8123 | 0.0899 | 0.100 |
| 129 | 33.65 | 0.8991 | 1.7312 | 3.2033 | 0.1287 | 0.0856 |
| 130 | 34.02 | 1.0247 | 1.7119 | 2.9841 | 0.0970 | 0.0880 |
| 131 | 35.07 | 0.8795 | 1.5584 | 2.7775 | 0.1947 | 0.0908 |
| 132 | 35.10 | 1.0771 | 1.8343 | 3.2137 | 0.0411 | 0.0849 |
| 133 | 35.28 | 0.8316 | 1.4418 | 2.5590 | 0.0834 | 0.104 |
| 134 | 35.52 | 1.1914 | 2.6258 | 5.1342 | 0.0000 | 0.0606 |
| 135 | 35.67 | 1.0033 | 1.8216 | 3.2759 | 0.0628 | 0.0845 |
| 136 | 35.99 | 1.2565 | 2.0985 | 3.6351 | 0.1622 | 0.0704 |
| 137 | 36.15 | 0.9402 | 1.6121 | 2.8407 | 0.0424 | 0.0962 |
| 138 | 36.76 | 1.0007 | 1.7205 | 3.0359 | 0.0558 | 0.0896 |
| 139 | 37.34 | 0.8726 | 1.4134 | 2.4776 | 0.3615 | 0.0897 |
| 140 | 37.73 | 1.2752 | 2.1877 | 3.8099 | 0.1300 | 0.0687 |
| 141 | 38.08 | 1.2876 | 1.8621 | 3.0451 | 0.0349 | 0.0839 |
| 142 | 38.54 | 1.5780 | 2.6872 | 4.6605 | 0.0370 | 0.0584 |
| 143 | 39.22 | 1.2913 | 1.9009 | 3.1085 | 0.2377 | 0.0744 |
| 144 | 39.77 | 0.9909 | 1.2982 | 2.0136 | the rule fails | none |
| 145 | 39.83 | 0.7781 | 1.1197 | 1.8121 | 0.0776 | 0.133 |
| 146 | 40.62 | 0.4943 | 0.6901 | 1.1003 | 0.4722 | 0.137 |
| 147 | 44.49 | 2.2529 | 3.0917 | 4.8837 | 0.6876 | 0.0421 |
| 148 | 45.97 | 1.0400 | 1.3214 | 1.9860 | 0.6623 | 0.0802 |
| 149 | 46.55 | 1.2596 | 1.5008 | 2.1716 | 0.0000 | 0.106 |
| 150 | 50.71 | 0.9630 | 1.1310 | 1.5853 | 0.2099 | 0.119 |

Over the whole mesh at 300 K, with the branches numbered by frequency and the means weighted by heat capacity:

| Branch | Mean THz | Heat capacity (kJ/(m³ K)) | Mean speed (km/s) | Mean width (THz) | Particle conductivity (mW/(m K)) |
| --- | --- | --- | --- | --- | --- |
| 1 | 1.63 | 22.2 | 1.359 | 0.4161 | 66.5 |
| 2 | 2.04 | 22.1 | 2.189 | 0.1927 | 130.7 |
| 3 | 2.35 | 22.1 | 1.848 | 0.2186 | 57.5 |
| 4 | 2.64 | 22.3 | 1.718 | 0.2200 | 69.3 |
| 5 | 2.93 | 22.2 | 0.981 | 0.2070 | 8.8 |
| 6 | 3.10 | 22.2 | 0.778 | 0.2295 | 5.6 |
| 7 | 3.27 | 22.1 | 0.667 | 0.2498 | 3.6 |
| 8 | 3.41 | 22.1 | 0.765 | 0.2765 | 4.2 |
| 9 | 3.56 | 22.0 | 0.773 | 0.2387 | 4.1 |
| 10 | 3.68 | 22.0 | 0.579 | 0.1812 | 3.0 |
| 11 | 3.81 | 21.9 | 0.610 | 0.1814 | 3.7 |
| 12 | 3.95 | 21.9 | 0.558 | 0.1614 | 3.0 |
| 13 | 4.06 | 21.9 | 0.635 | 0.1756 | 3.9 |
| 14 | 4.15 | 21.8 | 0.622 | 0.1790 | 3.7 |
| 15 | 4.26 | 21.8 | 0.543 | 0.1651 | 2.8 |
| 16 | 4.36 | 21.7 | 0.520 | 0.1708 | 2.5 |
| 17 | 4.46 | 21.7 | 0.465 | 0.1844 | 1.9 |
| 18 | 4.54 | 21.7 | 0.503 | 0.1731 | 2.2 |
| 19 | 4.63 | 21.6 | 0.522 | 0.1785 | 2.3 |
| 20 | 4.73 | 21.6 | 0.641 | 0.1778 | 3.4 |
| 21 | 4.81 | 21.5 | 0.549 | 0.1865 | 2.3 |
| 22 | 4.89 | 21.5 | 0.609 | 0.1664 | 3.3 |
| 23 | 4.97 | 21.5 | 0.429 | 0.1661 | 1.9 |
| 24 | 5.05 | 21.4 | 0.523 | 0.1777 | 2.4 |
| 25 | 5.12 | 21.4 | 0.538 | 0.1744 | 2.7 |
| 26 | 5.19 | 21.4 | 0.487 | 0.2116 | 1.6 |
| 27 | 5.27 | 21.3 | 0.524 | 0.2062 | 2.3 |
| 28 | 5.33 | 21.3 | 0.477 | 0.1889 | 2.0 |
| 29 | 5.42 | 21.3 | 0.474 | 0.1808 | 1.9 |
| 30 | 5.51 | 21.2 | 0.502 | 0.1823 | 2.0 |
| 31 | 5.61 | 21.2 | 0.495 | 0.1707 | 2.0 |
| 32 | 5.69 | 21.1 | 0.438 | 0.1798 | 1.4 |
| 33 | 5.78 | 21.1 | 0.437 | 0.1691 | 1.6 |
| 34 | 5.87 | 21.0 | 0.441 | 0.1787 | 1.5 |
| 35 | 5.98 | 21.0 | 0.448 | 0.1695 | 1.8 |
| 36 | 6.06 | 20.9 | 0.388 | 0.1787 | 1.1 |
| 37 | 6.17 | 20.9 | 0.438 | 0.2092 | 1.4 |
| 38 | 6.27 | 20.8 | 0.525 | 0.2173 | 1.8 |
| 39 | 6.38 | 20.8 | 0.531 | 0.2363 | 1.8 |
| 40 | 6.49 | 20.7 | 0.498 | 0.2624 | 1.6 |
| 41 | 6.59 | 20.7 | 0.479 | 0.2563 | 1.3 |
| 42 | 6.68 | 20.6 | 0.386 | 0.2340 | 0.9 |
| 43 | 6.79 | 20.5 | 0.476 | 0.2394 | 1.4 |
| 44 | 6.89 | 20.5 | 0.526 | 0.2456 | 1.7 |
| 45 | 7.00 | 20.4 | 0.492 | 0.2173 | 1.4 |
| 46 | 7.12 | 20.3 | 0.431 | 0.2172 | 1.3 |
| 47 | 7.22 | 20.3 | 0.644 | 0.2070 | 3.4 |
| 48 | 7.32 | 20.2 | 0.436 | 0.2137 | 1.5 |
| 49 | 7.45 | 20.1 | 0.491 | 0.2140 | 1.6 |
| 50 | 7.56 | 20.1 | 0.549 | 0.2228 | 1.8 |
| 51 | 7.68 | 20.0 | 0.597 | 0.2485 | 1.9 |
| 52 | 7.83 | 19.9 | 0.563 | 0.2392 | 1.8 |
| 53 | 7.98 | 19.8 | 0.503 | 0.2411 | 1.4 |
| 54 | 8.12 | 19.7 | 0.599 | 0.2291 | 2.4 |
| 55 | 8.25 | 19.6 | 0.715 | 0.2383 | 2.9 |
| 56 | 8.37 | 19.5 | 0.571 | 0.2399 | 1.9 |
| 57 | 8.48 | 19.5 | 0.521 | 0.2487 | 1.6 |
| 58 | 8.62 | 19.4 | 0.460 | 0.2194 | 1.3 |
| 59 | 8.79 | 19.2 | 0.555 | 0.2264 | 1.7 |
| 60 | 8.95 | 19.1 | 0.598 | 0.2532 | 1.8 |
| 61 | 9.07 | 19.0 | 0.550 | 0.2601 | 1.4 |
| 62 | 9.16 | 19.0 | 0.544 | 0.2626 | 1.5 |
| 63 | 9.31 | 18.9 | 0.554 | 0.3061 | 1.4 |
| 64 | 9.53 | 18.7 | 0.533 | 0.2770 | 1.5 |
| 65 | 9.71 | 18.6 | 0.570 | 0.2837 | 1.5 |
| 66 | 9.99 | 18.4 | 0.538 | 0.2738 | 1.5 |
| 67 | 12.86 | 16.1 | 0.993 | 0.9407 | 1.6 |
| 68 | 13.53 | 15.5 | 1.178 | 0.9307 | 1.9 |
| 69 | 14.47 | 14.7 | 1.387 | 1.4010 | 2.3 |
| 70 | 15.41 | 14.0 | 1.087 | 1.0508 | 1.1 |
| 71 | 16.14 | 13.4 | 1.003 | 1.9222 | 0.5 |
| 72 | 17.64 | 12.1 | 2.375 | 1.6961 | 3.6 |
| 73 | 18.52 | 11.4 | 1.139 | 1.3156 | 0.7 |
| 74 | 19.17 | 10.9 | 1.782 | 1.3487 | 1.9 |
| 75 | 19.62 | 10.6 | 1.064 | 1.3445 | 0.6 |
| 76 | 20.32 | 10.0 | 1.309 | 1.6317 | 0.7 |
| 77 | 20.82 | 9.7 | 0.843 | 1.4939 | 0.3 |
| 78 | 21.16 | 9.4 | 1.184 | 1.7347 | 0.5 |
| 79 | 21.75 | 9.0 | 0.827 | 1.6607 | 0.3 |
| 80 | 22.00 | 8.8 | 0.394 | 1.7491 | 0.1 |
| 81 | 22.22 | 8.7 | 0.521 | 1.5141 | 0.1 |
| 82 | 22.47 | 8.5 | 0.584 | 1.4779 | 0.1 |
| 83 | 22.78 | 8.3 | 0.768 | 1.8973 | 0.2 |
| 84 | 23.19 | 8.0 | 1.119 | 1.8178 | 0.4 |
| 85 | 23.52 | 7.8 | 1.006 | 2.1137 | 0.2 |
| 86 | 23.83 | 7.6 | 0.835 | 1.9403 | 0.2 |
| 87 | 24.17 | 7.4 | 0.690 | 1.7454 | 0.2 |
| 88 | 24.36 | 7.3 | 0.560 | 1.7260 | 0.1 |
| 89 | 24.57 | 7.1 | 0.661 | 1.7243 | 0.1 |
| 90 | 24.80 | 7.0 | 0.757 | 1.7456 | 0.2 |
| 91 | 24.99 | 6.9 | 0.899 | 1.9145 | 0.2 |
| 92 | 25.38 | 6.7 | 0.781 | 1.9937 | 0.1 |
| 93 | 25.64 | 6.5 | 0.805 | 2.3184 | 0.1 |
| 94 | 25.93 | 6.3 | 0.863 | 2.5115 | 0.1 |
| 95 | 26.25 | 6.2 | 0.608 | 2.1357 | 0.1 |
| 96 | 26.52 | 6.0 | 0.779 | 2.0490 | 0.1 |
| 97 | 26.80 | 5.9 | 0.702 | 1.9975 | 0.1 |
| 98 | 27.08 | 5.7 | 0.572 | 1.9893 | 0.1 |
| 99 | 27.29 | 5.6 | 0.828 | 1.9610 | 0.1 |
| 100 | 27.50 | 5.5 | 0.814 | 2.1060 | 0.1 |
| 101 | 27.73 | 5.4 | 0.590 | 1.9941 | 0.1 |
| 102 | 27.91 | 5.3 | 0.598 | 1.8652 | 0.1 |
| 103 | 28.12 | 5.2 | 0.648 | 2.0304 | 0.1 |
| 104 | 28.34 | 5.1 | 0.609 | 1.9426 | 0.1 |
| 105 | 28.51 | 5.0 | 0.463 | 1.9982 | 0.0 |
| 106 | 28.69 | 4.9 | 0.417 | 2.0398 | 0.0 |
| 107 | 28.84 | 4.9 | 0.331 | 1.9587 | 0.0 |
| 108 | 29.02 | 4.8 | 0.549 | 2.0495 | 0.0 |
| 109 | 29.32 | 4.7 | 0.643 | 1.9521 | 0.1 |
| 110 | 29.52 | 4.6 | 0.587 | 1.8394 | 0.1 |
| 111 | 29.83 | 4.4 | 0.730 | 1.8498 | 0.1 |
| 112 | 30.20 | 4.3 | 0.436 | 1.7641 | 0.0 |
| 113 | 30.52 | 4.2 | 0.519 | 2.0990 | 0.0 |
| 114 | 30.69 | 4.1 | 0.415 | 1.8030 | 0.0 |
| 115 | 30.84 | 4.0 | 0.419 | 1.7545 | 0.0 |
| 116 | 30.96 | 4.0 | 0.452 | 1.7064 | 0.0 |
| 117 | 31.15 | 3.9 | 0.287 | 1.7888 | 0.0 |
| 118 | 31.29 | 3.9 | 0.440 | 1.7086 | 0.0 |
| 119 | 31.54 | 3.8 | 0.628 | 1.7764 | 0.1 |
| 120 | 31.76 | 3.7 | 0.528 | 1.6775 | 0.0 |
| 121 | 32.02 | 3.6 | 0.456 | 1.4845 | 0.0 |
| 122 | 32.27 | 3.5 | 0.495 | 1.8401 | 0.0 |
| 123 | 32.45 | 3.4 | 0.667 | 1.8490 | 0.1 |
| 124 | 32.80 | 3.3 | 0.558 | 1.9425 | 0.0 |
| 125 | 33.05 | 3.2 | 0.563 | 1.8465 | 0.0 |
| 126 | 33.26 | 3.2 | 0.376 | 1.9214 | 0.0 |
| 127 | 33.44 | 3.1 | 0.532 | 1.8850 | 0.0 |
| 128 | 33.66 | 3.0 | 0.447 | 2.1804 | 0.0 |
| 129 | 34.09 | 2.9 | 0.910 | 1.6162 | 0.1 |
| 130 | 34.26 | 2.9 | 1.036 | 1.5246 | 0.2 |
| 131 | 34.89 | 2.7 | 0.445 | 1.5766 | 0.0 |
| 132 | 34.99 | 2.6 | 0.353 | 1.8548 | 0.0 |
| 133 | 35.21 | 2.6 | 0.612 | 1.7864 | 0.0 |
| 134 | 35.72 | 2.5 | 0.531 | 2.3409 | 0.0 |
| 135 | 35.84 | 2.4 | 0.516 | 2.0236 | 0.0 |
| 136 | 36.09 | 2.4 | 0.716 | 2.2488 | 0.0 |
| 137 | 36.30 | 2.3 | 0.743 | 1.8375 | 0.0 |
| 138 | 36.92 | 2.2 | 0.983 | 1.9910 | 0.1 |
| 139 | 37.19 | 2.1 | 0.931 | 1.9908 | 0.1 |
| 140 | 37.72 | 2.0 | 0.633 | 1.7110 | 0.0 |
| 141 | 38.13 | 1.9 | 1.102 | 1.8616 | 0.1 |
| 142 | 38.45 | 1.8 | 1.024 | 1.8580 | 0.1 |
| 143 | 39.18 | 1.7 | 0.489 | 2.2245 | 0.0 |
| 144 | 39.77 | 1.6 | 0.170 | the rule fails | 0.0 |
| 145 | 39.91 | 1.6 | 0.204 | 2.4507 | 0.0 |
| 146 | 40.60 | 1.4 | 0.576 | 1.4746 | 0.0 |
| 147 | 44.56 | 0.9 | 0.196 | 3.0280 | 0.0 |
| 148 | 45.86 | 0.8 | 0.427 | 2.0426 | 0.0 |
| 149 | 46.74 | 0.7 | 0.418 | 2.5949 | 0.0 |
| 150 | 50.81 | 0.4 | 0.262 | 3.0646 | 0.0 |

The heat capacity comes to 1.84 MJ/(m³ K), and the last column to 0.486 W/(m K). The mean mode moves at 0.68 km/s and has a width of 0.60 THz, against a mean spacing between branches of 50.91/150 = 0.34 THz. Weighted by the particle conductivity, the median speed is 3.36 km/s, the median lifetime 1.8 ps and the median mean free path 6.2 nm.

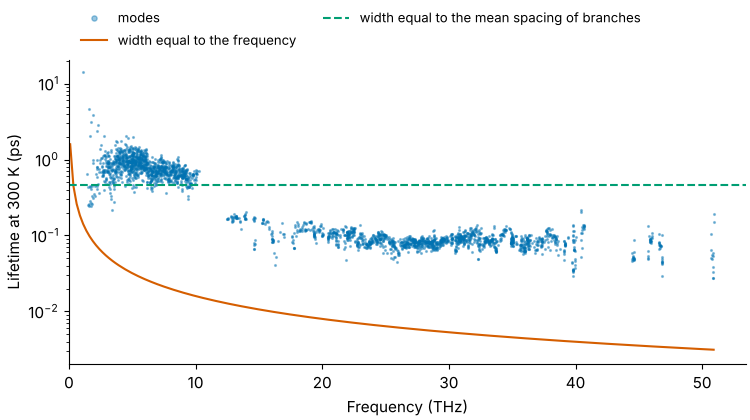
The lifetimes at 300 K of 2,500 modes of F1, picked at random from the mesh's distinct wave vectors. Modes below the dashed line overlap their neighbours, as do some above it where branches crowd. Below the solid line a mode would hardly oscillate, and none of those drawn lies there. The short lifetimes in flat branches from 39.8 THz up are probably artefacts of the rule for isotopes, which fails there.

### The conductivity

Conductivities are in W/(m K). x, y and z are the Cartesian axes in which the conventional cell's unit vectors are a = (1.000, 0.000, 0.000), b = (0.201, 0.980, 0.000), c = (0.186, 0.225, 0.957).

| T (K) | xx | yy | zz | yz | xz | xy | Mean as particles | Mean between branches | Mean in total | Width ÷ frequency, capped at 100%, mean by heat capacity |
| --- | --- | --- | --- | --- | --- | --- | --- | --- | --- | --- |
| 50 | 5.652 | 3.107 | 4.487 | 0.145 | 0.685 | −0.487 | 4.370 | 0.045 | 4.415 | 0.7% |
| 100 | 2.415 | 1.352 | 1.541 | 0.047 | 0.203 | −0.148 | 1.554 | 0.216 | 1.770 | 1.4% |
| 150 | 1.874 | 1.035 | 1.107 | 0.039 | 0.116 | −0.088 | 0.986 | 0.352 | 1.339 | 2.1% |
| 200 | 1.685 | 0.931 | 0.963 | 0.036 | 0.080 | −0.063 | 0.733 | 0.460 | 1.193 | 3.0% |
| 300 | 1.561 | 0.900 | 0.906 | 0.030 | 0.048 | −0.041 | 0.486 | 0.636 | 1.122 | 5.0% |
| 400 | 1.522 | 0.928 | 0.931 | 0.027 | 0.034 | −0.031 | 0.364 | 0.764 | 1.127 | 7.0% |
| 500 | 1.494 | 0.957 | 0.965 | 0.025 | 0.026 | −0.024 | 0.290 | 0.848 | 1.139 | 8.9% |
| 600 | 1.465 | 0.976 | 0.992 | 0.025 | 0.021 | −0.020 | 0.242 | 0.902 | 1.144 | 10.8% |
| 750 | 1.418 | 0.989 | 1.015 | 0.025 | 0.017 | −0.015 | 0.193 | 0.947 | 1.141 | 13.6% |
| 900 | 1.371 | 0.991 | 1.025 | 0.027 | 0.014 | −0.012 | 0.161 | 0.968 | 1.129 | 16.4% |

At 300 K the principal values are 0.867, 0.934 and 1.57, and the terms between branches give 57% of the mean. From 300 to 600 K the mean goes as T to the power 0.03, where particles with a classical heat capacity would give −1. The value at 50 K hangs on few modes, and is the least sure.

With the heat capacity C, the mean conductivity gives the diffusivity κ/C, which sets how fast a change of temperature spreads, and the effusivity √(κC), which sets how much heat a surface takes up.

| T (K) | κ (W/(m K)) | C (MJ/(m³ K)) | Diffusivity (mm²/s) | Effusivity (W √s/(m² K)) |
| --- | --- | --- | --- | --- |
| 100 | 1.77 | 0.811 | 2.18 | 1200 |
| 300 | 1.12 | 1.84 | 0.611 | 1440 |
| 600 | 1.14 | 2.69 | 0.426 | 1750 |

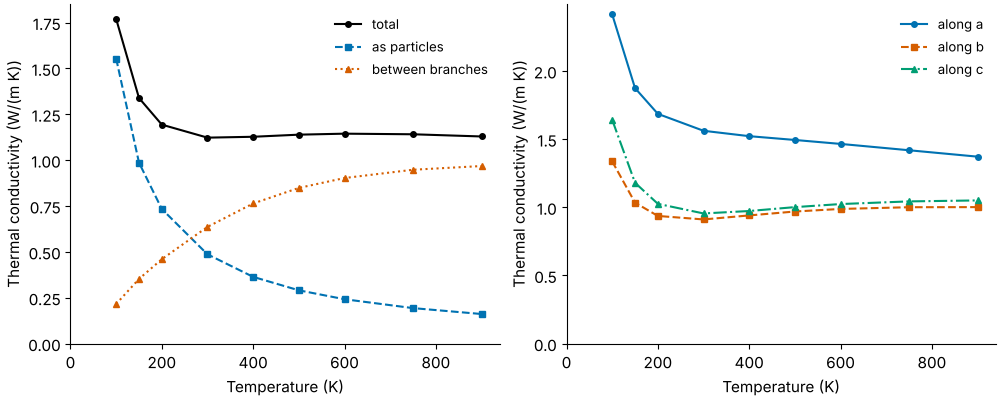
The lattice's thermal conductivity of F1, from the first run (on a mesh, with Lorentzian lines), as the mean over directions with its two parts (left), and in total along the conventional cell's axes (right).

### Which phonons carry it

| Frequency (THz) | Particle conductivity at 300 K (mW/(m K)) |
| --- | --- |
| 0.00 to 2.55 | 297.0 |
| 2.55 to 5.09 | 95.9 |
| 5.09 to 7.64 | 44.9 |
| 7.64 to 10.18 | 27.3 |
| 10.18 to 12.73 | 0.0 |
| 12.73 to 15.27 | 5.8 |
| 15.27 to 17.82 | 2.5 |
| 17.82 to 20.36 | 6.4 |
| 20.36 to 22.91 | 1.8 |
| 22.91 to 25.46 | 1.7 |
| 25.46 to 28.00 | 1.1 |
| 28.00 to 30.55 | 0.6 |
| 30.55 to 33.09 | 0.4 |
| 33.09 to 35.64 | 0.4 |
| 35.64 to 38.18 | 0.4 |
| 38.18 to 40.73 | 0.2 |
| 40.73 to 43.28 | 0.0 |
| 43.28 to 45.82 | 0.0 |
| 45.82 to 48.37 | 0.0 |
| 48.37 to 50.91 | 0.0 |

| Mean free path up to (nm) | Share of the particle conductivity |
| --- | --- |
| 0.060 | 0.3% |
| 0.12 | 1.1% |
| 0.24 | 3.0% |
| 0.48 | 11.2% |
| 0.96 | 26.6% |
| 1.9 | 36.0% |
| 3.9 | 43.1% |
| 7.7 | 53.7% |
| 15 | 66.4% |
| 31 | 84.1% |

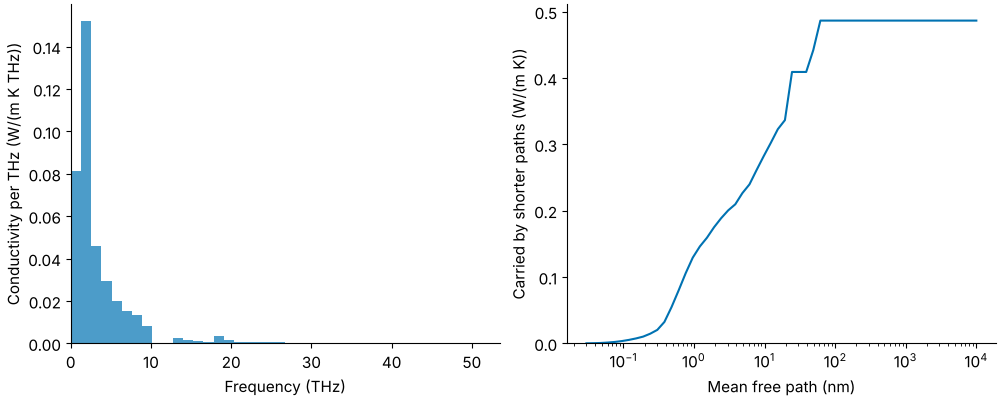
Which phonons of F1 carry the particle part of the conductivity at 300 K, by frequency (left) and accumulated over mean free path (right). Half of it comes from under 2.2 THz, and half from paths shorter than 6.2 nm.

Walls a distance L apart add a rate of about v/L to each mode. This is the mean conductivity with them, taking the terms between branches as unchanged, beside that of an isotopically pure crystal.

| T (K) | Large crystal | L = 10 nm | L = 30 nm | L = 100 nm | L = 1,000 nm | No isotopes |
| --- | --- | --- | --- | --- | --- | --- |
| 100 | 1.77 | 0.690 | 0.946 | 1.26 | 1.67 | 1.80 |
| 300 | 1.12 | 0.930 | 1.01 | 1.07 | 1.12 | 1.13 |
| 600 | 1.14 | 1.08 | 1.11 | 1.13 | 1.14 | 1.15 |

### Convergence

At 300 K, as means over directions in W/(m K):

| Run | Wave vectors | Range of the constants (Å) | As particles | Between branches | Total |
| --- | --- | --- | --- | --- | --- |
| Main | 80 | 5.05 | 0.486 | 0.636 | 1.122 |
| Coarser mesh | 36 | 5.05 | 0.367 | 0.641 | 1.008 |
| Coarser mesh and shorter range | 36 | 4.14 | 0.374 | 0.640 | 1.014 |

The bar below also uses the test against r²SCAN+rVV10 that was made for the thermal expansion, in which the potential's harmonic forces were 1.02 times DFT's, and its anharmonic ones 1.03 times.

The runs' differences give an error bar on the mean at 300 K. Where the finer mesh gives more, what a mesh misses is taken to go as its spacing. The particle part goes as the harmonic constants to the power 3.5, over the square of the cubic ones, and the coherence roughly as the root of the harmonic ones. Scaling each set to match DFT's forces gives the last two rows.

| Source | Arithmetic | Change (W/(m K)) |
| --- | --- | --- |
| Mesh, carried on to an endless one | (1.122 − 1.008)/(∛(80/36) − 1) | 0.374 |
| Range of the constants | 1.014 − 1.008 | 0.006 |
| The potential against DFT, in the particle part | 0.486 × (1.03²/1.02^3.5 − 1) | −0.005 |
| The potential against DFT, in the coherence | 0.636 × (1/√1.02 − 1) | −0.006 |

The root of the sum of their squares is 0.374 W/(m K).

A finite mesh misses the longest sound waves, and relaxation times treat collisions that keep the crystal momentum as if they resisted the flow. Both tend to make the value too low, and leaving out four-phonon scattering and defects makes it too high.

## The polymorph's values

At 300 K the mean is 1.1 ± 0.4 W/(m K). That bar is the mean's alone, and covers the mesh and the range of the third-order constants, and the potential's difference from DFT. It doesn't cover the harmonic supercell's size, four-phonon scattering, the shift of frequencies with temperature or defects, which may matter more.

At 300 K F1 conducts 1.56, 0.911 and 0.955 W/(m K) along its conventional axes a, b and c. Half of its particle part comes from mean free paths under 6.2 nm, and grains of 30 nm would bring the mean down to 1.01 W/(m K).

In F1 a coarser mesh changes the value at 300 K by −10%, so it isn't converged to better than that. In F1 45% of the rms force at 300 K isn't harmonic, so its values at that temperature and above are rough. For Mg in F1 44% of the rms force isn't harmonic at 100 K, so that element's motion is rough from there. No separate long-range electric term is added to the phonons, so the splitting of longitudinal from transverse optical modes is missing at Γ and rough near it. The values are for a perfect crystal, and assume that the phase survives at each temperature.






Further known sources of error: the Lorentzian lines, which overstate the terms between branches.